# Ideal strength: SiMo3H22, polymorph S41 (part 2 of 2)

Calculated with VASP (r²SCAN+rVV10).

The nominal charges in SiMo3H22 are Si +4, Mo +6 and H -1.

## Ideal strength of SiMo3H22, polymorph S41

The table follows the longest of each kind of bond that the unstrained crystal has, which are the contacts within 1.2 times an atom's nearest distance and under 1 Å longer than the sum of the covalent radii, or else under 1.1 times that sum, counting only a cation's distances to anions. Together, the steps are:

| strain (%) | stress (GPa) | energy (meV/atom) | volume (Å³/atom) | space group | longest Mo–H (Å) | longest Si–H (Å) |
| --- | --- | --- | --- | --- | --- | --- |
| 0.00 | 0.005 | 0.00 | 12.457 | P1 | 2.043 | 1.484 |
| 4.00 | 0.067 | 0.14 | 12.953 | P1 | 2.043 | 1.485 |
| 8.16 | 0.090 | 0.44 | 13.473 | P1 | 2.043 | 1.485 |
| 12.49 | 0.065 | 0.75 | 14.017 | P1 | 2.044 | 1.485 |

In the relaxed steps the other five stresses stay within 0.041 GPa of the unstrained cell's. The first step's rise in stress over its strain is 1.5 GPa. The work of a step is the mean of stress times volume at its two ends, times its logarithmic strain, summed over the components. Up to step 2 that comes to 0.4 meV per atom, against a rise in energy of 0.4.

The highest stress is 0.09 GPa, at step 2, so the peak lies at a strain between 4.0 and 12.5%. If the curve bends downwards, no step rises by more than the one before it, so the peak is at most 2 × 0.067 − 0.005 = 0.13 GPa. The strength is then 0.09 to 0.13 GPa. At step 3 the bond that has stretched most in proportion, which need not be the longest, is Mo–H, from 2.04 Å at rest to 2.04.

### The shear on (0 0 1) along [1 0 0]

In Cartesian axes the plane's normal is (0.00, 0.00, -1.00), and the side that it faces slides along (0.00, 1.00, 0.00). Each step adds a strain of 5.3% to the last cell.

Step 1:

```
point 1
DAV:  36    -0.326283864266E+03   -0.22708E-05   -0.98315E-06 12930   0.184E-02
   1 F= -.32628386E+03 E0= -.32628386E+03  d E =0.000000E+00
  in kB      -4.08891    -3.11024    -3.03778    -1.08521    21.21365     0.45422
  largest force 732.6 meV/Å
point 2
DAV:  12    -0.326467728718E+03   -0.19684E-05   -0.10208E-05 10500   0.200E-02
   1 F= -.32646773E+03 E0= -.32646773E+03  d E =0.000000E+00
  in kB      -3.68224    -3.02469    -3.35774     0.09319     6.50462     0.01698
  largest force 131.3 meV/Å
point 3
DAV:  11    -0.326493275614E+03   -0.29062E-07   -0.59862E-06 14325   0.134E-02
   1 F= -.32649328E+03 E0= -.32649328E+03  d E =0.000000E+00
  in kB      -3.87111    -4.86204    -4.17694     0.07328     3.31832    -0.03005
  largest force 130.0 meV/Å
point 4
DAV:  11    -0.326501590759E+03    0.11948E-05   -0.16249E-05 17160   0.216E-02
   1 F= -.32650159E+03 E0= -.32650159E+03  d E =0.000000E+00
  in kB      -4.53617    -4.17390    -4.09936     0.01220     0.38079     0.02555
  largest force 75.1 meV/Å
point 5
DAV:  11    -0.326504451747E+03    0.10588E-05   -0.42191E-06 12960   0.111E-02
   1 F= -.32650445E+03 E0= -.32650445E+03  d E =0.000000E+00
  in kB      -4.32678    -3.83272    -4.17758     0.00919     0.24110     0.01021
  largest force 84.8 meV/Å
point 6
DAV:   9    -0.326505823316E+03   -0.10226E-05   -0.13501E-05 11745   0.192E-02
   1 F= -.32650582E+03 E0= -.32650582E+03  d E =0.000000E+00
  in kB      -3.98664    -4.14513    -4.20070     0.03014     0.67142     0.01109
  largest force 23.4 meV/Å
point 7
DAV:   8    -0.326506240051E+03   -0.14279E-05   -0.61503E-06 11910   0.130E-02
   1 F= -.32650624E+03 E0= -.32650624E+03  d E =0.000000E+00
  in kB      -4.15621    -4.15591    -4.20706     0.02608     0.64432     0.02412
  largest force 18.6 meV/Å
point 8
DAV:   8    -0.326506315615E+03    0.28102E-06   -0.39931E-06 11280   0.101E-02
   1 F= -.32650632E+03 E0= -.32650632E+03  d E =0.000000E+00
  in kB      -4.16361    -4.16500    -4.20114     0.00702     0.53375     0.02812
  largest force 8.6 meV/Å
```

The last point's cell, positions and forces are:

```
  volume of cell :      648.17
      direct lattice vectors                 reciprocal lattice vectors
     4.075393826  0.001016348 -0.001768892     0.245380492 -0.000015168  0.012509177
     0.000608593  4.074448503 -0.006997729    -0.000050541  0.245474243  0.024597997
    -1.990559417 -3.912667820 39.042144668     0.000011108  0.000043997  0.025618323

 POSITION                                       TOTAL-FORCE (eV/Angst)
 -----------------------------------------------------------------------------------
     -0.45916     -3.39613     38.94938         0.000138     -0.000535     -0.000573
      1.57886     -1.35826     38.94487         0.000124     -0.000271      0.000311
      1.53244      2.55657      2.08527         0.000167     -0.000248     -0.000598
     -0.45902     -3.40720     35.18158        -0.000528     -0.001552      0.003228
      3.57116      2.55839      3.67054         0.000142     -0.000804     -0.003765
      1.57776     -3.39842     36.76752        -0.000199     -0.000990      0.001748
      1.57191     -1.35931     35.17785         0.001282      0.000379      0.000581
      1.53145      0.52147      3.67481         0.000148      0.000877      0.000995
      1.59673      2.13488     12.43501         0.000456     -0.001015     -0.000942
     -0.51642     -0.13748     21.11924        -0.003051     -0.004309      0.001679
      3.04720     -0.52129     17.82163         0.003294      0.003055     -0.000802
      1.16169     -2.26659     23.05692        -0.000710     -0.000114     -0.000848
      1.02425      1.94116     19.60696         0.000297     -0.000633      0.000164
      1.06386      2.02647     12.94166        -0.000590      0.000824      0.000838
     -0.96019     -0.70544     21.30183         0.003073      0.003749     -0.001892
      1.52527      1.41618     19.44557        -0.000304      0.000263     -0.000439
      1.51912      1.26295     22.69172         0.000754     -0.000535      0.000802
     -0.49325     -0.00837     17.87396        -0.003013     -0.003361      0.000341
     -0.75992     -0.89201     24.76609         0.001801      0.003895     -0.003146
      1.54643      1.61767     16.06535        -0.002384      0.002277     -0.000781
      1.13120      1.90486      9.35817         0.002338      0.002571     -0.000823
      1.50509      1.08664     25.99887         0.000567     -0.001075     -0.000043
      3.04489     -0.20222     14.23743        -0.000212      0.000200      0.000365
      1.47810     -2.61780     29.85856        -0.000442     -0.000309      0.001239
     -0.52323     -0.47172     27.69027        -0.000752     -0.004810      0.004100
      3.14284      0.23519     10.81073         0.003866     -0.002875      0.001920
      1.78604      2.77409      5.74705        -0.000741     -0.001867      0.002367
      1.34977     -2.43310     26.47589        -0.000537      0.000635      0.000549
     -0.48338      0.06973     14.66180         0.000335     -0.000462     -0.000604
      1.63140     -3.15246     33.39960         0.001529     -0.000457      0.000885
      1.69404      2.37009      9.21754        -0.002194     -0.001121      0.000562
     -0.51475     -1.18051     31.45057         0.000090      0.003632     -0.004153
      3.19461      0.41479      7.66236         0.004898     -0.004232      0.001668
      1.53535      0.90750     29.35368         0.000430     -0.001176     -0.000855
      1.24569      2.26337      5.80252         0.001593      0.000252     -0.000013
     -0.61870     -1.06178     28.13274         0.000745      0.003893     -0.003609
     -0.38329     -0.11651     11.17039        -0.004006      0.003358     -0.002163
      1.48162      0.43532     32.84852        -0.001270      0.001844     -0.004090
      0.98399      2.07267     16.23683         0.002895     -0.002715      0.000419
     -0.48849     -0.66990     30.90983        -0.000359     -0.004833      0.005202
     -0.34301     -0.08666      7.78178        -0.005790      0.005733     -0.002016
     -0.54629     -0.31344     24.35079        -0.001762     -0.004531      0.003455
      3.57039      0.52288      4.95904        -0.000276     -0.001042     -0.004488
     -0.46333     -1.36935     33.89420        -0.000042      0.000234      0.000602
     -0.45939     -1.36192     35.37734        -0.001852      0.003163     -0.007807
      3.57043      0.52155      3.47440         0.000574      0.000852      0.007683
      1.53162      2.55370      0.04548         0.000701      0.001698      0.001289
      1.53197      0.51903      1.94030         0.000137     -0.000081     -0.004425
      1.57792     -1.36129     36.91237        -0.001478      0.000740     -0.002825
      3.57009      2.55631      1.93561         0.000061      0.004083      0.004372
     -0.45998     -3.39874     36.91632         0.000076     -0.001528      0.006217
      1.57835     -3.39604     38.80718        -0.000016     -0.000728     -0.001880
 -----------------------------------------------------------------------------------
    total drift:                                0.004797      0.005789     -0.005754
```

Step 2:

```
point 1
DAV:  38    -0.326266610616E+03    0.95258E-06   -0.14935E-05 11835   0.107E-02
   1 F= -.32626661E+03 E0= -.32626661E+03  d E =0.000000E+00
  in kB      -3.78128    -3.22902    -2.74929    -1.09546    21.68245     0.33969
  largest force 737.6 meV/Å
point 2
DAV:  12    -0.326449487992E+03   -0.18333E-05   -0.70682E-06 12855   0.163E-02
   1 F= -.32644949E+03 E0= -.32644949E+03  d E =0.000000E+00
  in kB      -3.65600    -3.11725    -3.42961     0.04179     7.26348     0.00060
  largest force 108.5 meV/Å
point 3
DAV:  11    -0.326477366784E+03    0.21793E-06   -0.11212E-05 14970   0.203E-02
   1 F= -.32647737E+03 E0= -.32647737E+03  d E =0.000000E+00
  in kB      -3.81949    -4.89967    -4.20057     0.08768     3.48670     0.00755
  largest force 117.7 meV/Å
point 4
DAV:  11    -0.326484400815E+03    0.18294E-05   -0.10601E-05 12705   0.185E-02
   1 F= -.32648440E+03 E0= -.32648440E+03  d E =0.000000E+00
  in kB      -4.49002    -4.02335    -4.00585     0.00058     1.00162     0.03596
  largest force 76.2 meV/Å
point 5
DAV:  10    -0.326487130073E+03    0.22560E-05   -0.12217E-05 12705   0.201E-02
   1 F= -.32648713E+03 E0= -.32648713E+03  d E =0.000000E+00
  in kB      -4.31078    -3.93107    -4.22718     0.05080     0.91926     0.04048
  largest force 63.3 meV/Å
point 6
DAV:   9    -0.326488507516E+03   -0.17715E-06   -0.23758E-05 12660   0.239E-02
   1 F= -.32648851E+03 E0= -.32648851E+03  d E =0.000000E+00
  in kB      -4.01419    -4.14886    -4.28159     0.01506     1.13121    -0.00433
  largest force 21.7 meV/Å
point 7
DAV:   8    -0.326488900067E+03    0.54452E-06   -0.14838E-05 12570   0.187E-02
   1 F= -.32648890E+03 E0= -.32648890E+03  d E =0.000000E+00
  in kB      -4.10930    -4.23213    -4.21012     0.03080     1.08629     0.05240
  largest force 27.3 meV/Å
point 8
DAV:   8    -0.326488991839E+03    0.23630E-05   -0.91061E-06 13050   0.154E-02
   1 F= -.32648899E+03 E0= -.32648899E+03  d E =0.000000E+00
  in kB      -4.17480    -4.15389    -4.16293    -0.05064     0.97804    -0.00705
  largest force 19.5 meV/Å
point 9
DAV:   7    -0.326489209536E+03    0.21887E-05   -0.14088E-05 13725   0.187E-02
   1 F= -.32648921E+03 E0= -.32648921E+03  d E =0.000000E+00
  in kB      -4.21224    -4.14284    -4.09969     0.01767     0.96659     0.01994
  largest force 17.7 meV/Å
```

The last point's cell, positions and forces are:

```
  volume of cell :      648.05
      direct lattice vectors                 reciprocal lattice vectors
     4.077715381  0.001085736 -0.000867362     0.245238017 -0.000020469  0.012464609
     0.000695770  4.074627436 -0.006998037    -0.000057340  0.245486000  0.037717757
    -1.983475029 -5.994859164 39.014522366     0.000005442  0.000044032  0.025638524

 POSITION                                       TOTAL-FORCE (eV/Angst)
 -----------------------------------------------------------------------------------
     -0.45586     -5.47069     38.92005         0.000346      0.000273     -0.001281
      1.58346     -3.43228     38.91548         0.000030     -0.000598      0.001494
      1.52841      2.56371      2.08206         0.000127      0.000543      0.001596
     -0.45509     -1.40774     35.14612         0.000708     -0.000535      0.002000
      3.56751      2.56517      3.66799         0.000313     -0.000853     -0.003564
      1.58245     -5.47187     36.73972         0.000172     -0.001363     -0.000501
      1.57903     -3.43251     35.14954         0.000119      0.001149     -0.000798
      1.52681      0.52814      3.67211         0.000396      0.000865      0.001731
      1.59699      1.45389     12.41565        -0.002529     -0.001053      0.002472
     -0.50744     -1.27048     21.12175         0.000869      0.000651      0.000481
      3.05781     -1.47239     17.78081         0.003933      0.003889     -0.000799
      1.15921     -3.50515     23.04182         0.000649     -0.002664     -0.002214
      1.03093      0.88929     19.60186         0.001592     -0.002036     -0.000028
      1.06909      1.37024     12.93222         0.002792      0.001582     -0.002240
     -0.95489     -1.84876     21.25575        -0.000681     -0.001004     -0.000482
      1.53714      0.37584     19.42069        -0.001181      0.001721     -0.000231
      1.53488      0.03852     22.67417        -0.000421      0.002225      0.002308
     -0.48402     -0.96603     17.87209        -0.003672     -0.004085      0.000397
     -0.74702     -2.21954     24.74443        -0.000092     -0.001045      0.000701
      1.56085      0.76203     16.03377        -0.003557      0.003595     -0.000358
      1.14080      1.44901      9.31840        -0.001130     -0.000467     -0.000121
      1.51804     -0.31739     25.98365         0.000139      0.001745      0.002463
      3.05105     -0.97146     14.22374         0.001086      0.000420      0.001178
      1.48263     -4.24213     29.87148        -0.000416     -0.002469     -0.001290
     -0.51863     -1.96611     27.69490         0.000192      0.000535      0.000080
      3.15344     -0.33263     10.78785        -0.000636      0.000933     -0.000958
      1.77867      2.74879      5.70831        -0.005726     -0.006292      0.002639
      1.35291     -3.85025     26.47236         0.000039     -0.002529     -0.002045
     -0.46894     -0.71592     14.64363        -0.000953     -0.000343     -0.001351
      1.64851     -1.16067     33.44792        -0.000515     -0.008808     -0.006221
      1.70869      1.91830      9.21843         0.001989      0.002327     -0.000172
     -0.51258     -2.87216     31.42208        -0.000477     -0.001519      0.002077
      3.20469      0.03801      7.70389         0.012712     -0.011424      0.002127
      1.54637     -0.70055     29.35010         0.000421      0.001537      0.001926
      1.23758      2.23651      5.73510         0.005579      0.004763     -0.000208
     -0.60971     -2.57331     28.11409        -0.000053     -0.001896      0.000706
     -0.38643     -0.67569     11.17100         0.000766      0.000390      0.000991
      1.47430     -1.59341     32.86658         0.000088      0.010291      0.003559
      0.99794      1.20249     16.23860         0.004194     -0.003584      0.000041
     -0.47783     -2.34204     30.90146         0.000613      0.001748     -0.001207
     -0.32595     -0.46541      7.75051        -0.012585      0.012161     -0.002567
     -0.54699     -1.62559     24.34474         0.000154      0.000391     -0.000198
      3.56644      0.52931      4.95642         0.000070     -0.001639     -0.002146
     -0.45898     -3.44318     33.86526        -0.000200      0.000780     -0.000628
     -0.45605     -3.43484     35.34867         0.002904      0.004095     -0.007584
      3.56686      0.52869      3.47147         0.000396     -0.002501      0.007884
      1.52801      2.56154      0.04372        -0.001774      0.001182      0.000702
      1.52773      0.52620      1.93788        -0.000900     -0.000592     -0.008430
      1.58257     -3.43480     36.88371        -0.002248     -0.000661     -0.001275
      3.56720      2.56343      1.93320        -0.001687      0.007074      0.004146
     -0.45643     -5.47219     36.88757        -0.001368     -0.005874      0.006901
      1.58291     -5.47034     38.77788        -0.000588     -0.001033     -0.001701
 -----------------------------------------------------------------------------------
    total drift:                                0.000145     -0.000967     -0.009867
```

Step 3:

```
point 1
DAV:  29    -0.326241765323E+03    0.13733E-05   -0.17067E-05 12120   0.897E-03
   1 F= -.32624177E+03 E0= -.32624177E+03  d E =0.000000E+00
  in kB      -3.35196    -3.29029    -2.32870    -1.05311    21.95910     0.19553
  largest force 732.4 meV/Å
point 2
DAV:  12    -0.326420644522E+03   -0.36815E-06   -0.60507E-06 13260   0.158E-02
   1 F= -.32642064E+03 E0= -.32642064E+03  d E =0.000000E+00
  in kB      -3.64819    -3.17075    -3.35624     0.16709     7.84084     0.01923
  largest force 104.9 meV/Å
point 3
DAV:  11    -0.326449146822E+03    0.14326E-05   -0.13580E-05 15780   0.233E-02
   1 F= -.32644915E+03 E0= -.32644915E+03  d E =0.000000E+00
  in kB      -3.86491    -4.89154    -4.15672     0.02264     4.04526    -0.03429
  largest force 115.4 meV/Å
point 4
DAV:  17    -0.326456773336E+03    0.14170E-05   -0.35491E-06 14055   0.763E-03
   1 F= -.32645677E+03 E0= -.32645677E+03  d E =0.000000E+00
  in kB      -4.54061    -3.96870    -4.02147    -0.08750     1.42577     0.02218
  largest force 77.0 meV/Å
point 5
DAV:  10    -0.326460248702E+03    0.16968E-05   -0.11840E-05 12180   0.183E-02
   1 F= -.32646025E+03 E0= -.32646025E+03  d E =0.000000E+00
  in kB      -4.32685    -3.91444    -4.13829    -0.02215     1.22192     0.07502
  largest force 55.8 meV/Å
point 6
DAV:  10    -0.326462240517E+03    0.65247E-06   -0.50066E-06 11445   0.111E-02
   1 F= -.32646224E+03 E0= -.32646224E+03  d E =0.000000E+00
  in kB      -3.99542    -4.13904    -4.11078    -0.00051     1.36048     0.07295
  largest force 21.8 meV/Å
point 7
DAV:   8    -0.326462868973E+03   -0.18145E-05   -0.24249E-05 18300   0.211E-02
   1 F= -.32646287E+03 E0= -.32646287E+03  d E =0.000000E+00
  in kB      -4.12817    -4.20459    -3.99244     0.01242     1.33013     0.01942
  largest force 23.8 meV/Å
point 8
DAV:  23    -0.326463158826E+03    0.23431E-05   -0.20016E-06 12795   0.835E-03
   1 F= -.32646316E+03 E0= -.32646316E+03  d E =0.000000E+00
  in kB      -4.12133    -4.14043    -4.09333    -0.00711     1.28807     0.04822
  largest force 22.4 meV/Å
point 9
DAV:  17    -0.326463589482E+03    0.20618E-05   -0.20330E-06 13560   0.658E-03
   1 F= -.32646359E+03 E0= -.32646359E+03  d E =0.000000E+00
  in kB      -4.25732    -4.16340    -4.02298    -0.01570     1.23852    -0.03303
  largest force 53.1 meV/Å
point 10
DAV:  23    -0.326463975179E+03    0.19613E-05   -0.35260E-06 12915   0.864E-03
   1 F= -.32646398E+03 E0= -.32646398E+03  d E =0.000000E+00
  in kB      -4.17326    -4.09276    -4.04958    -0.02474     1.20073    -0.00820
  largest force 38.9 meV/Å
point 11
DAV:  26    -0.326463498558E+03    0.81987E-06   -0.82674E-06 12690   0.869E-03
   1 F= -.32646350E+03 E0= -.32646350E+03  d E =0.000000E+00
  in kB      -4.28969    -4.37063    -4.20054    -0.06584     1.03235     0.06179
  largest force 176.3 meV/Å
point 12
DAV:  25    -0.326464235666E+03    0.20837E-05   -0.50790E-06 12585   0.981E-03
   1 F= -.32646424E+03 E0= -.32646424E+03  d E =0.000000E+00
  in kB      -3.96842    -4.01887    -4.11429     0.14627     1.21364     0.02358
  largest force 48.3 meV/Å
point 13
DAV:  17    -0.326464393902E+03    0.76118E-06   -0.38274E-06 13065   0.615E-03
   1 F= -.32646439E+03 E0= -.32646439E+03  d E =0.000000E+00
  in kB      -4.23181    -4.23430    -4.22463    -0.15156     1.21761     0.03418
  largest force 85.6 meV/Å
point 14
DAV:   8    -0.326464709311E+03    0.29012E-06   -0.10485E-05 16155   0.136E-02
   1 F= -.32646471E+03 E0= -.32646471E+03  d E =0.000000E+00
  in kB      -4.13328    -4.19422    -3.97758    -0.07456     1.22660    -0.04759
  largest force 61.1 meV/Å
point 15
DAV:  25    -0.326463077724E+03    0.13265E-05   -0.16357E-05 12795   0.112E-02
   1 F= -.32646308E+03 E0= -.32646308E+03  d E =0.000000E+00
  in kB      -4.34917    -4.29040    -4.37275     0.23627     1.01196     0.05213
  largest force 231.1 meV/Å
point 16
DAV:  26    -0.326464566226E+03    0.29623E-06   -0.61420E-06 12240   0.615E-03
   1 F= -.32646457E+03 E0= -.32646457E+03  d E =0.000000E+00
  in kB      -3.93212    -3.97704    -4.06324     0.09097     1.20547     0.12177
  largest force 92.0 meV/Å
point 17
DAV:  17    -0.326464633333E+03    0.13157E-05   -0.24514E-06 13335   0.576E-03
   1 F= -.32646463E+03 E0= -.32646463E+03  d E =0.000000E+00
  in kB      -4.11328    -4.18774    -4.03379    -0.03488     1.10993    -0.09126
  largest force 117.5 meV/Å
point 18
DAV:   8    -0.326464111635E+03    0.85806E-06   -0.46903E-06 12660   0.106E-02
   1 F= -.32646411E+03 E0= -.32646411E+03  d E =0.000000E+00
  in kB      -4.40723    -4.33168    -4.25904    -0.03673     1.12102    -0.05715
  largest force 195.8 meV/Å
point 19
DAV:   8    -0.326464623006E+03   -0.13022E-05   -0.38563E-06 11955   0.994E-03
   1 F= -.32646462E+03 E0= -.32646462E+03  d E =0.000000E+00
  in kB      -4.13307    -4.20549    -4.06315    -0.03834     1.11146    -0.08564
  largest force 117.0 meV/Å
```

The last point's cell, positions and forces are:

```
  volume of cell :      661.13
      direct lattice vectors                 reciprocal lattice vectors
     4.079091069  0.001103311  0.001747232     0.245147492 -0.000025971  0.012066938
     0.000776159  4.074768981 -0.006998184    -0.000087739  0.245498252  0.049812188
    -1.959406087 -8.074024389 39.789197203    -0.000010780  0.000043180  0.025140681

 POSITION                                       TOTAL-FORCE (eV/Angst)
 -----------------------------------------------------------------------------------
     -0.45773     -7.54274     39.69649         0.000465      0.000636     -0.000006
      1.58395     -5.50407     39.69363        -0.000483     -0.001198      0.000683
      1.50149      2.57125      2.08418        -0.000408     -0.000046      0.000861
     -0.44850     -3.47673     35.92351        -0.003757     -0.001355     -0.000484
      3.53902      2.57286      3.67060        -0.000497      0.000816      0.000509
      1.58429     -7.54397     37.51864        -0.000489     -0.000695     -0.000228
      1.57194     -5.50574     35.92768         0.003458      0.001371     -0.000872
      1.50418      0.53559      3.67350        -0.000761     -0.001445      0.001972
      1.63118      0.77681     12.66585         0.084121      0.001676     -0.081361
     -0.45710     -2.43526     21.57067         0.006828      0.006778      0.000556
      3.09616     -2.41409     18.05814         0.016215      0.014344      0.004857
      1.16232     -0.70842     23.46321         0.003724     -0.004911     -0.002867
      1.06861     -0.19532     19.99666         0.002979     -0.003031     -0.001241
      1.09800      0.75845     13.17856        -0.083958     -0.002388      0.081211
     -0.93287     -3.00535     21.59854        -0.006135     -0.007095     -0.000535
      1.58664     -0.67841     19.77081        -0.003025      0.003374      0.001498
      1.58933     -1.20986     23.11843        -0.003799      0.004838      0.003596
     -0.44010     -1.94506     18.25079        -0.015721     -0.014593     -0.004828
     -0.71760     -3.59344     25.23482        -0.000009      0.000904     -0.000294
      1.60964     -0.07592     16.30472        -0.010533      0.008163      0.005167
      1.19396      0.94686      9.43346        -0.011900     -0.008836      0.001309
      1.55546     -1.76751     26.53387        -0.000866      0.003331      0.003369
      3.08791     -1.74383     14.51659         0.002081      0.001223      0.001073
      1.47253     -5.76939     30.50179         0.000156     -0.005232     -0.005563
     -0.50136     -3.47609     28.30774         0.000474      0.001176     -0.000477
      3.20468     -0.85412     10.93428         0.007616     -0.004751      0.006966
      1.78137      2.76230      5.73049        -0.066813     -0.058272     -0.012342
      1.35455     -5.31019     27.01977         0.000971     -0.002762     -0.002594
     -0.42933     -1.47534     14.92001        -0.001532     -0.001484     -0.001534
      1.67816     -3.32137     34.32134        -0.011553     -0.020526     -0.035317
      1.75350      1.43471      9.40167         0.011901      0.008657     -0.000643
     -0.53965     -4.42636     32.09442         0.001320      0.004453     -0.002031
      3.23038     -0.42612      7.88006         0.017629     -0.013835     -0.000976
      1.56936     -2.23047     29.98840         0.000188      0.004269      0.004408
      1.22278      2.27812      5.61855         0.066265      0.058259      0.010730
     -0.59736     -4.09751     28.70430        -0.000577      0.000387      0.000957
     -0.37452     -1.19680     11.36404        -0.006515      0.004292     -0.006888
      1.43844     -3.58555     33.66613         0.011114      0.019432      0.036203
      1.05070      0.32031     16.59411         0.010519     -0.007620     -0.005388
     -0.43172     -3.88721     31.59353        -0.001244     -0.003418      0.003076
     -0.28921     -0.91273      7.80827        -0.017814      0.014268      0.000652
     -0.53105     -2.98632     24.84871         0.000424     -0.000394      0.000446
      3.54104      0.53675      4.96030        -0.000263     -0.000642      0.002613
     -0.45864     -5.51330     34.64047        -0.000322      0.000280     -0.002088
     -0.45246     -5.50673     36.12414        -0.000759      0.000363      0.000038
      3.53916      0.53546      3.47490         0.000510     -0.000976     -0.003782
      1.50286      2.56891      0.04605         0.001681      0.000771     -0.003038
      1.50115      0.53361      1.93927         0.001596      0.002214      0.001243
      1.58405     -5.50664     37.66170        -0.003183     -0.001802     -0.000583
      3.54118      2.57121      1.93619         0.000394     -0.000890      0.000730
     -0.45560     -7.54429     37.66464         0.000630      0.001206      0.003274
      1.58225     -7.54225     39.55632        -0.000342      0.000717     -0.002037
 -----------------------------------------------------------------------------------
    total drift:                               -0.002314     -0.000711     -0.005236
```

The table follows the longest of each kind of bond that the unstrained crystal has, which are the contacts within 1.2 times an atom's nearest distance and under 1 Å longer than the sum of the covalent radii, or else under 1.1 times that sum, counting only a cation's distances to anions. Together, the steps are:

| strain (%) | stress (GPa) | energy (meV/atom) | volume (Å³/atom) | space group | longest Mo–H (Å) | longest Si–H (Å) |
| --- | --- | --- | --- | --- | --- | --- |
| 0.00 | -0.002 | 0.00 | 12.457 | P1 | 2.043 | 1.484 |
| 5.33 | 0.053 | 0.11 | 12.465 | P1 | 2.043 | 1.485 |
| 10.67 | 0.097 | 0.44 | 12.463 | P1 | 2.044 | 1.485 |
| 16.00 | 0.111 | 0.91 | 12.714 | P1 | 2.045 | 1.485 |

At step 3 the atoms were still moving when the relaxation stopped, with a force of 117 meV/Å, so that row is no relaxed state. In the relaxed steps the other five stresses stay within 0.010 GPa of the unstrained cell's. The first step's rise in stress over its strain is 1.0 GPa. The work of a step is the mean of stress times volume at its two ends, times its logarithmic strain, summed over the components. Up to step 2 that comes to 0.4 meV per atom, against a rise in energy of 0.4.

The stress was at its highest in the last relaxed step, and the next step did not settle, so that stress, 0.10 GPa at a strain of 10.7%, is only a lower bound on this path's strength.

### All the loads

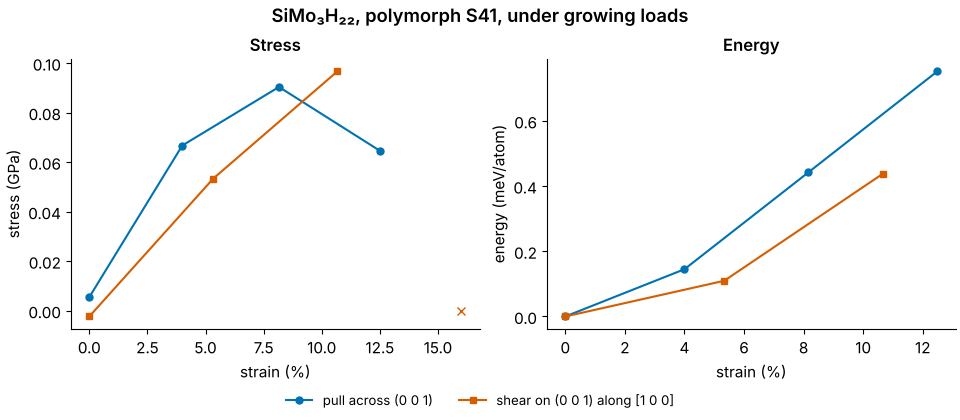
The stress (left) and the energy (right) of polymorph S41 along each load, with the other strains and the atoms relaxed at every step. A curve's peak, which lies near its highest point, is its ideal strength. A curve that ends without a peak gives only a lower bound on its strength. A cross at zero stress marks the strain of a further step, which isn't drawn since its atoms didn't settle.

No elastic tensor was obtained for this structure, so its mechanical stability is untested. In the shear on (0 0 1) along [1 0 0], the atoms were still moving when the last step stopped, with a force of 117 meV/Å. These strengths are for a perfect crystal at 0 K, with its symmetry kept, and along these loads alone. The weakest direction may be another, and vibrations and flaws would lower them all. Their ranges come from the steps' size alone, and leave out the k-mesh and the functional's error.
